# Inelastic neutron scattering: Na3Hg2HN6O19, polymorph S8

The nominal charges in Na3Hg2HN6O19 are Na +1, Hg +2, H +1, N +5 and O -2.

The phonons here are calculated in the learned interatomic potential that was used for the structure search.

A neutron that creates a phonon loses that phonon's energy, so the scattering at each momentum transfer Q maps the spectrum. For one mode of angular frequency ω and eigenvector e, the strength is |Σ b·exp(−Q·U·Q/2)·(Q·e)/√m|²·(n + 1)·ħ/(2ω). Σ runs over the primitive cell's N atoms, b is the natural element's coherent scattering length in pymatgen's table, U the atom's mean square displacement, m its mass and n the mode's occupation. The dynamical matrix is taken at Q with the atoms' positions in its phases, so e already holds the phase factor through which the atoms interfere. S(Q, E) is the sum of the strengths in an energy bin, averaged over the directions of Q, and divided by N and by the bin's width. Modes under 0.1 THz are left out.

## Polymorph S8

The phonons are the learned potential's, from a supercell of 3038 atoms. In each of 40 shells of Q, 0.25 1/Å thick, 100 vectors were drawn at random. The table gives S(Q, E) in thousandths of fm² per meV and atom, averaged over ranges of Q in 1/Å. Empty rows are skipped. Below the optical modes the scattering comes from few of the vectors, and is the least sure. Warming fills the low modes, but its thermal factor also weakens every one-phonon line, so the warm spectrum can lie under the cold one at high energies.

| Energy (meV) | 20 K, Q 0 to 2 | 20 K, Q 2 to 4 | 20 K, Q 4 to 6 | 20 K, Q 6 to 8 | 20 K, Q 8 to 10 | 300 K, Q 2 to 10 |
| --- | --- | --- | --- | --- | --- | --- |
| 0.0 to 2.6 | 9.0 | 43.4 | 95.1 | 204.2 | 295.2 | 552.7 |
| 2.6 to 5.2 | 13.9 | 100.6 | 283.4 | 519.7 | 663.9 | 840.6 |
| 5.2 to 7.7 | 14.3 | 87.1 | 237.0 | 451.2 | 553.1 | 468.9 |
| 7.7 to 10.3 | 15.2 | 80.4 | 205.1 | 392.7 | 472.9 | 312.0 |
| 10.3 to 12.9 | 14.7 | 69.5 | 178.1 | 334.4 | 416.1 | 222.8 |
| 12.9 to 15.5 | 14.2 | 63.7 | 167.9 | 306.1 | 376.3 | 175.0 |
| 15.5 to 18.1 | 11.8 | 57.7 | 143.1 | 257.3 | 322.1 | 129.6 |
| 18.1 to 20.7 | 8.8 | 44.1 | 110.6 | 200.2 | 243.4 | 90.2 |
| 20.7 to 23.2 | 6.5 | 28.6 | 76.8 | 133.2 | 163.3 | 57.5 |
| 23.2 to 25.8 | 4.3 | 18.0 | 50.6 | 87.1 | 108.9 | 35.9 |
| 25.8 to 28.4 | 2.8 | 11.6 | 31.6 | 56.4 | 70.0 | 22.7 |
| 28.4 to 31.0 | 2.5 | 10.6 | 28.9 | 47.4 | 58.7 | 19.4 |
| 31.0 to 33.6 | 1.4 | 4.6 | 12.8 | 23.8 | 31.1 | 9.2 |
| 33.6 to 36.2 | 0.5 | 2.1 | 7.2 | 13.0 | 14.8 | 4.5 |
| 36.2 to 38.7 | 1.4 | 5.8 | 17.7 | 32.9 | 41.1 | 11.4 |
| 38.7 to 41.3 | 0.3 | 2.6 | 7.2 | 10.3 | 12.6 | 4.4 |
| 46.5 to 49.1 | 0.2 | 2.0 | 5.4 | 7.6 | 10.6 | 3.4 |
| 49.1 to 51.7 | 0.2 | 1.8 | 5.1 | 6.8 | 9.5 | 3.1 |
| 56.8 to 59.4 | 0.1 | 1.4 | 4.7 | 7.0 | 8.2 | 2.7 |
| 64.6 to 67.1 | 0.1 | 1.2 | 3.8 | 5.7 | 8.5 | 2.2 |
| 85.2 to 87.8 | 0.9 | 4.4 | 8.2 | 9.4 | 8.1 | 2.7 |
| 87.8 to 90.4 | 1.0 | 4.6 | 26.6 | 38.7 | 45.4 | 9.1 |
| 90.4 to 93.0 | 0.8 | 3.5 | 20.1 | 29.6 | 34.5 | 7.3 |
| 93.0 to 95.6 | 1.0 | 4.2 | 22.6 | 34.2 | 40.8 | 8.9 |
| 98.1 to 100.7 | 0.0 | 0.0 | 0.0 | 0.0 | 0.1 | 0.0 |
| 100.7 to 103.3 | 0.9 | 14.1 | 42.8 | 68.4 | 97.9 | 22.0 |
| 103.3 to 105.9 | 0.4 | 7.1 | 21.3 | 33.2 | 49.9 | 11.3 |
| 121.4 to 124.0 | 0.7 | 3.9 | 6.8 | 8.6 | 7.7 | 2.9 |
| 124.0 to 126.5 | 0.7 | 3.9 | 7.5 | 9.3 | 9.2 | 3.6 |
| 126.5 to 129.1 | 0.1 | 0.2 | 0.6 | 1.1 | 1.1 | 0.2 |
| 129.1 to 131.7 | 0.3 | 1.1 | 3.3 | 5.5 | 6.9 | 1.4 |
| 131.7 to 134.3 | 1.3 | 4.0 | 14.2 | 21.0 | 27.8 | 5.9 |
| 134.3 to 136.9 | 0.4 | 1.0 | 3.7 | 5.6 | 7.5 | 1.5 |
| 155.0 to 157.5 | 0.5 | 2.8 | 5.9 | 8.1 | 9.1 | 3.0 |
| 160.1 to 162.7 | 0.0 | 0.4 | 0.7 | 1.4 | 1.8 | 0.4 |
| 162.7 to 165.3 | 0.2 | 2.6 | 4.2 | 7.4 | 12.7 | 2.6 |
| 165.3 to 167.9 | 0.3 | 4.2 | 6.7 | 12.4 | 21.4 | 4.3 |
| 167.9 to 170.4 | 0.4 | 5.6 | 8.8 | 15.4 | 28.3 | 5.7 |
| 170.4 to 173.0 | 0.3 | 3.6 | 6.0 | 11.0 | 19.9 | 4.0 |
| 173.0 to 175.6 | 0.3 | 3.4 | 5.0 | 9.2 | 16.1 | 3.5 |
| 175.6 to 178.2 | 0.0 | 0.1 | 0.1 | 0.2 | 0.2 | 0.1 |
| 178.2 to 180.8 | 0.0 | 0.7 | 0.9 | 1.7 | 2.9 | 0.6 |
| 180.8 to 183.4 | 0.4 | 6.0 | 9.2 | 16.4 | 30.3 | 6.1 |
| 183.4 to 185.9 | 0.2 | 3.8 | 5.3 | 9.5 | 17.8 | 3.6 |
| 185.9 to 188.5 | 0.3 | 4.1 | 6.2 | 11.1 | 20.4 | 4.0 |
| 188.5 to 191.1 | 0.2 | 3.1 | 4.8 | 8.0 | 15.2 | 2.9 |
| 191.1 to 193.7 | 0.1 | 1.3 | 2.0 | 3.5 | 6.6 | 1.2 |
| 193.7 to 196.3 | 0.0 | 0.2 | 0.3 | 0.4 | 1.1 | 0.2 |
| 384.8 to 387.4 | 0.1 | 0.8 | 1.8 | 3.1 | 3.1 | 1.0 |
| 387.4 to 390.0 | 0.1 | 0.3 | 0.6 | 1.1 | 1.2 | 0.4 |
| 457.1 to 459.7 | 0.2 | 0.9 | 1.9 | 3.0 | 3.3 | 0.9 |

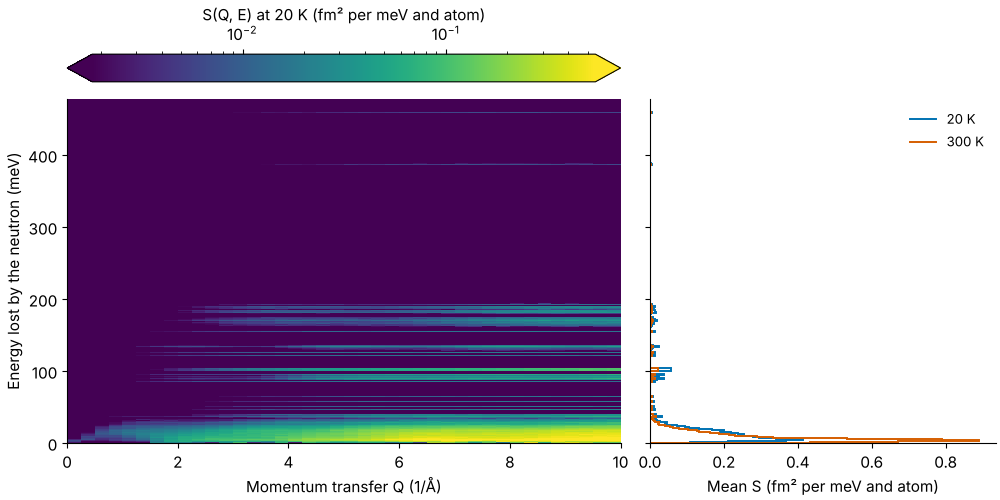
The coherent one-phonon scattering by a powder of S8 at 20 K (left, on a logarithmic scale), and its mean over Q from 2 to 10 1/Å at two temperatures (right). The speckle comes from sampling 100 vectors in each shell of Q.

These are the peaks of the mean spectrum at 20 K. A peak is a bin, 1.29 meV wide, that stands over three combined standard errors above the dip between it and any higher one. The search starts after the first bin that lies wholly above 0.1 THz, and at most the ten highest are listed.

| Energy (meV) | THz | S (fm² per meV and atom) | Standard error of S over ten batches of directions |
| --- | --- | --- | --- |
| 4.5 | 1.09 | 0.4146 | ±0.0040 |
| 17.4 | 4.22 | 0.1998 | ±0.0011 |
| 29.1 | 7.03 | 0.0455 | ±0.0005 |
| 36.8 | 8.90 | 0.0326 | ±0.0003 |
| 89.7 | 21.70 | 0.0390 | ±0.0002 |
| 92.3 | 22.32 | 0.0249 | ±0.0003 |
| 94.9 | 22.95 | 0.0382 | ±0.0003 |
| 102.7 | 24.82 | 0.0559 | ±0.0005 |
| 133.6 | 32.32 | 0.0245 | ±0.0002 |
| 169.8 | 41.06 | 0.0191 | ±0.0003 |

## Limits

As a test, six supercells were drawn from the harmonic phonons' own distribution of displacements, with zero-point motion. This is the rms force that the harmonic constants miss in them, as a share of the whole, at the first of 100, 300 and 600 K where it passes 40%. The test's supercell is smaller than the phonons', and has harmonic constants of its own. A large share need not shift an element's mean frequency much.

| T (K) | All atoms of S8 | H | N | O | Na | Hg |
| --- | --- | --- | --- | --- | --- | --- |
| 100 | 26% | 45% | 21% | 29% | 33% | 26% |
| 300 | 46% | 55% | 29% | 54% | 65% | 46% |

The bars cover the sampling alone. Incoherent scattering, absorption, scattering by several phonons and the modes' widths are left out, as is which Q and E an instrument can reach. With the force constants interpolated between the supercell's own wave vectors, S8 has imaginary modes down to 0.24i THz, which are left out of any sum that meets them. At q = (−1/18, −1/18, 1/9) in the conventional cell's reciprocal axes, interpolation gives 0.24i THz, and a supercell that holds that wave vector gives 0.18 THz. So that mode is an artefact of the interpolation. In S8 46% of the rms force at 300 K isn't harmonic, so its values at that temperature and above are rough. For H in S8 45% of the rms force isn't harmonic at 100 K, so that element's motion is rough from there. No separate long-range electric term is added to the phonons, so the splitting of longitudinal from transverse optical modes is missing at Γ and rough near it. Neutrons are strongly absorbed by natural Hg, and that absorption is left out. Ordinary hydrogen scatters mostly incoherently, so a measured spectrum would follow its own motion instead.
